# The orderings of Na4MnSiPt2Pb4CSeF36 on framework F4

The nominal charges in Na4MnSiPt2Pb4CSeF36 are Na +1, Mn +4, Si +4, Pt +4, Pb +2, C +4, Se +4 and F -1. This lists ways in which its elements can be arranged on one framework, each relaxed, atoms and cell together. These energies come from a learned interatomic potential, not from DFT, and are for static structures at zero pressure.

Framework F4 was taken from state S2915. In its cell of 50 atoms, C, Si, Mn, Se and Pt share sites, which gives 360 arrangements. With the shared sites taken as alike it has space group P1, and 1 symmetry operations map the cell on itself. Symmetry leaves 360 distinct ones, and all were relaxed. In 246 the atoms left the framework as they relaxed.

The mean cell, in Å and degrees: a 5.481, b 9.090, c 15.606, α 94.5, β 93.2, γ 95.6
Its other atoms, in fractional coordinates:
Na 0.109 0.055 0.077
Na 0.518 0.132 0.930
Na 0.698 0.314 0.536
Na 0.009 0.640 0.561
Pb 0.500 0.741 0.047
Pb 0.432 0.967 0.307
Pb 0.404 0.994 0.666
Pb 0.511 0.556 0.719
F 0.194 0.504 0.951
F 0.834 0.232 0.028
F 0.272 0.255 0.003
F 0.763 0.480 0.984
F 0.092 0.456 0.098
F 0.094 0.420 0.278
F 0.166 0.126 0.233
F 0.746 0.203 0.281
F 0.425 0.956 0.014
F 0.880 0.838 0.061
F 0.726 0.568 0.186
F 0.164 0.715 0.320
F 0.348 0.848 0.182
F 0.764 0.594 0.336
F 0.322 0.267 0.380
F 0.920 0.349 0.418
F 0.979 0.036 0.376
F 0.819 0.811 0.254
F 0.608 0.084 0.507
F 0.074 0.118 0.540
F 0.139 0.855 0.503
F 0.696 0.819 0.455
F 0.681 0.264 0.686
F 0.815 0.909 0.600
F 0.877 0.797 0.754
F 0.676 0.527 0.596
F 0.319 0.735 0.656
F 0.168 0.358 0.647
F 0.980 0.484 0.767
F 0.975 0.991 0.904
F 0.859 0.271 0.857
F 0.524 0.983 0.804
F 0.035 0.106 0.740
F 0.708 0.744 0.883
F 0.299 0.316 0.816
F 0.152 0.765 0.874
The shared sites:
1 0.013 0.298 0.763
2 0.006 0.383 0.998
3 0.036 0.255 0.330
4 0.881 0.963 0.499
5 0.925 0.852 0.853
6 0.923 0.644 0.258

Each line gives the elements on the shared sites in that order, the space group before relaxing if it isn't P1, the number of arrangements that symmetry makes the same as this one, the relaxed volume in Å³/atom, and the energy in meV per atom above the lowest state of Na4MnSiPt2Pb4CSeF36 that the search found. These are the 100 lowest of the 360, in no order.

Mn Pt C Pt Si Se, ×1, 15.11, +62.5, left the framework
Pt Mn Si Se Pt C, ×1, 15.34, +58.6, left the framework
Se Pt C Pt Mn Si, ×1, 15.47, +63.6, left the framework
Si Se Pt Pt Mn C, ×1, 15.50, +55.1, left the framework
Si Pt Se Mn C Pt, ×1, 14.69, +64.4, left the framework
Si Pt Pt Mn C Se, ×1, 14.48, +63.5
Mn Pt Si Pt Se C, ×1, 15.35, +61.8, left the framework
Pt Si Mn Pt Se C, ×1, 15.16, +45.5, left the framework
Pt Se Pt Mn C Si, ×1, 15.05, +58.2, left the framework
Se Mn Si Pt Pt C, ×1, 15.67, +63.0, left the framework
Si Pt Se Pt Mn C, ×1, 15.30, +46.7, left the framework
Pt Si Pt Se Mn C, ×1, 15.77, +49.6, left the framework
Mn Pt Pt Si Se C, ×1, 16.32, +58.4, left the framework
Pt Mn C Si Pt Se, ×1, 15.27, +57.8, left the framework
Mn Se C Pt Pt Si, ×1, 15.62, +61.3, left the framework
Pt Se Mn Si Pt C, ×1, 15.88, +54.4, left the framework
Si Mn Pt Pt Se C, ×1, 16.85, +62.4, left the framework
Si Mn Pt C Se Pt, ×1, 14.58, +64.3, left the framework
Pt C Si Se Mn Pt, ×1, 14.63, +59.7, left the framework
Pt Pt Se Mn C Si, ×1, 15.24, +64.3, left the framework
Pt Si C Pt Mn Se, ×1, 15.40, +56.1, left the framework
Si Pt Mn Pt C Se, ×1, 14.73, +65.0
Mn Si Se Pt Pt C, ×1, 15.14, +42.3, left the framework
Pt Si Pt Mn Se C, ×1, 15.04, +43.1, left the framework
Se Si Pt Pt Mn C, ×1, 16.07, +54.2, left the framework
Pt Se Si Mn Pt C, ×1, 15.36, +49.9, left the framework
Mn Si Pt C Pt Se, ×1, 14.85, +63.4, left the framework
Pt Se Mn Pt C Si, ×1, 15.12, +58.3, left the framework
Pt Se Mn Si C Pt, ×1, 14.49, +62.6
Se Si Mn Pt Pt C, ×1, 15.99, +49.3, left the framework
Pt Mn Si Pt Se C, ×1, 15.42, +60.8, left the framework
Pt Se Mn C Si Pt, ×1, 14.73, +61.8
Pt Se Mn Pt Si C, ×1, 15.24, +60.1
Pt Si Mn Se Pt C, ×1, 15.19, +56.1, left the framework
Mn Si Pt Pt C Se, ×1, 14.67, +61.4
Pt Se Si Mn C Pt, ×1, 14.61, +61.4
Pt Se Pt Si Mn C, ×1, 15.80, +52.3, left the framework
Se Pt C Mn Pt Si, ×1, 15.82, +59.6, left the framework
Si Se Pt Mn Pt C, ×1, 15.84, +59.5
Pt Mn C Pt Si Se, ×1, 15.12, +62.7, left the framework
Pt Pt Se Mn Si C, ×1, 15.34, +56.5, left the framework
Mn Pt Si Se Pt C, ×1, 15.29, +55.9, left the framework
Pt Si C Mn Pt Se, ×1, 15.48, +53.0, left the framework
Si Mn Pt Se Pt C, ×1, 15.03, +57.3, left the framework
Pt Pt Mn Si C Se, ×1, 14.57, +57.8
Pt Se Si Pt Mn C, ×1, 15.41, +45.7, left the framework
Se Si Pt Mn Pt C, ×1, 15.93, +51.5, left the framework
Pt Se Pt Mn Si C, ×1, 15.00, +59.7
Si Mn C Pt Pt Se, ×1, 15.35, +63.5, left the framework
Si Pt Se Mn Pt C, ×1, 15.44, +50.2, left the framework
Pt Pt Si Mn C Se, ×1, 14.56, +58.5
Pt Pt Se Si Mn C, ×1, 15.47, +43.9, left the framework
Se C Mn Si Pt Pt, ×1, 14.57, +64.7, left the framework
Se Pt Si C Pt Mn, ×1, 14.90, +62.0, left the framework
Si Se Mn Pt Pt C, ×1, 15.85, +54.6
Pt Mn Pt Si Se C, ×1, 16.50, +57.3, left the framework
Mn Pt C Si Pt Se, ×1, 15.61, +52.2, left the framework
Si C Se Mn Pt Pt, ×1, 15.00, +58.3, left the framework
Si Pt Mn Pt Se C, ×1, 16.54, +58.8, left the framework
Pt C Se Si Mn Pt, ×1, 14.96, +56.6, left the framework
Se Pt Mn Si Pt C, ×1, 15.82, +60.4
Pt Si Se Mn C Pt, ×1, 14.92, +63.7
Pt Si Pt Mn C Se, ×1, 14.53, +55.2
Mn Se Si Pt C Pt, ×1, 14.68, +64.8
Mn Pt Se Pt Si C, ×1, 15.49, +59.6, left the framework
Mn Pt Pt C Si Se, ×1, 15.21, +64.8, left the framework
Se Pt Si Mn Pt C, ×1, 14.90, +43.7, left the framework
Mn Pt Pt Si C Se, ×1, 14.47, +60.6
Si Pt Pt Mn Se C, ×1, 16.59, +58.2, left the framework
Mn Si Pt Se Pt C, ×1, 14.86, +46.3, left the framework
Mn Se Pt C Si Pt, ×1, 14.45, +63.9
Pt Se C Pt Mn Si, ×1, 15.80, +64.9, left the framework
Mn Pt Si Pt C Se, ×1, 14.96, +64.6
Si Pt C Pt Mn Se, ×1, 15.62, +55.8, left the framework
Pt Si Mn Pt C Se, ×1, 14.81, +56.5
Pt C Se Mn Si Pt, ×1, 15.10, +65.0, left the framework
Pt Mn Se Si Pt C, ×1, 15.63, +46.3, left the framework
Mn Si C Pt Pt Se, ×1, 15.37, +57.2, left the framework
Pt Si Se Pt Mn C, ×1, 15.33, +38.4, left the framework
Si Pt Pt Se Mn C, ×1, 15.08, +53.8, left the framework
Mn Se Pt Si C Pt, ×1, 14.46, +64.4
Pt Si Pt C Mn Se, ×1, 15.14, +64.9
Pt Pt Si Mn Se C, ×1, 15.16, +60.6, left the framework
Se Pt Si C Mn Pt, ×1, 14.94, +62.1, left the framework
Se Pt Si Pt Mn C, ×1, 14.92, +43.7, left the framework
Mn Se Pt Pt C Si, ×1, 15.16, +64.6
Pt Mn Pt Si C Se, ×1, 14.49, +59.6
Pt Pt C Mn Si Se, ×1, 14.95, +62.3, left the framework
Pt Pt Mn Si Se C, ×1, 15.80, +57.9
Mn Se Pt Si Pt C, ×1, 15.65, +55.7, left the framework
Pt Pt Si Se Mn C, ×1, 15.33, +52.9, left the framework
Mn Se Si Pt Pt C, ×1, 15.04, +49.6, left the framework
Mn Si Pt Pt Se C, ×1, 15.17, +54.9, left the framework
Pt Si Se Mn Pt C, ×1, 15.27, +41.2, left the framework
Mn Pt Se Si Pt C, ×1, 15.40, +46.3, left the framework
Se Pt Pt Si Mn C, ×1, 16.05, +63.1
Si Mn Se Pt Pt C, ×1, 15.68, +58.3, left the framework
Si Pt C Mn Pt Se, ×1, 15.56, +62.9, left the framework
Pt Pt C Si Mn Se, ×1, 15.30, +57.7, left the framework
Pt Mn Si Pt C Se, ×1, 14.77, +61.7

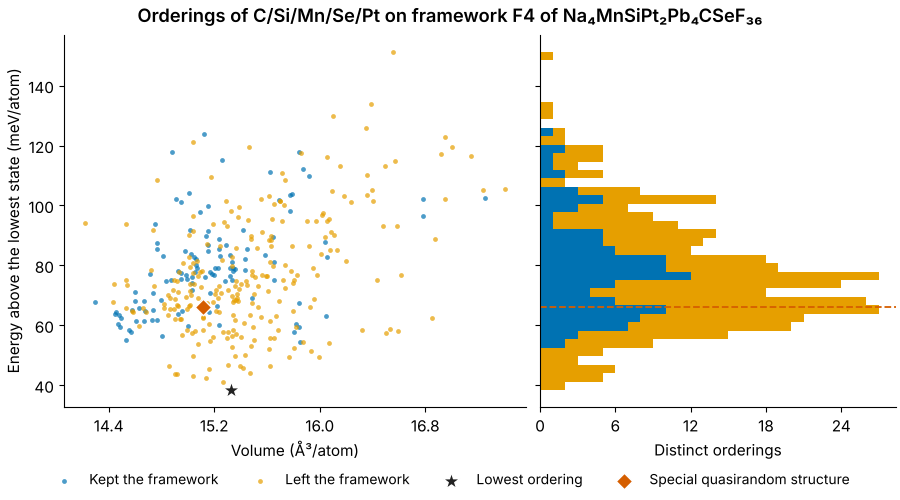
The 360 distinct orderings of C/Si/Mn/Se/Pt in the 50-atom cell of framework F4 lie from +38.4 to +151.4 meV/atom once relaxed. The special quasirandom structure lies at +66.2. The mean over all arrangements is +77.6. In 246 the atoms left the framework.
